# The vibrations of Na4MnSiPt2Pb4CSeF36

The nominal charges in Na4MnSiPt2Pb4CSeF36 are Na +1, Mn +4, Si +4, Pt +4, Pb +2, C +4, Se +4 and F -1. These are the harmonic vibrations of its low states, in a learned interatomic potential.

## S1, at 0.0 meV/atom

Harmonic phonons, in a supercell of 100 atoms: the mean frequency is 9.17 THz and the highest 39.32 THz.
This small supercell only interpolates most wave vectors, so imaginary modes in it are weak evidence of instability. They came out at q = (0.5, 0, 0.5), 1.26i THz (its cell is too large to follow); q = (0.5, 0, 0), 1.15i THz (its cell is too large to follow); q = (0, 0.5, 0), 0.91i THz (its cell is too large to follow); q = (0, 0.5, 0.5), 0.84i THz (its cell is too large to follow).
On the mesh, 1.0% of the modes came out below 0.3i THz. Imaginary modes count as real in what follows.
The zero-point energy is 57.0 meV/atom. The vibrational free energy is 11.4 meV/atom at 300 K and -249.4 at 900 K, with entropies of 3.32 and 6.31 k per atom.

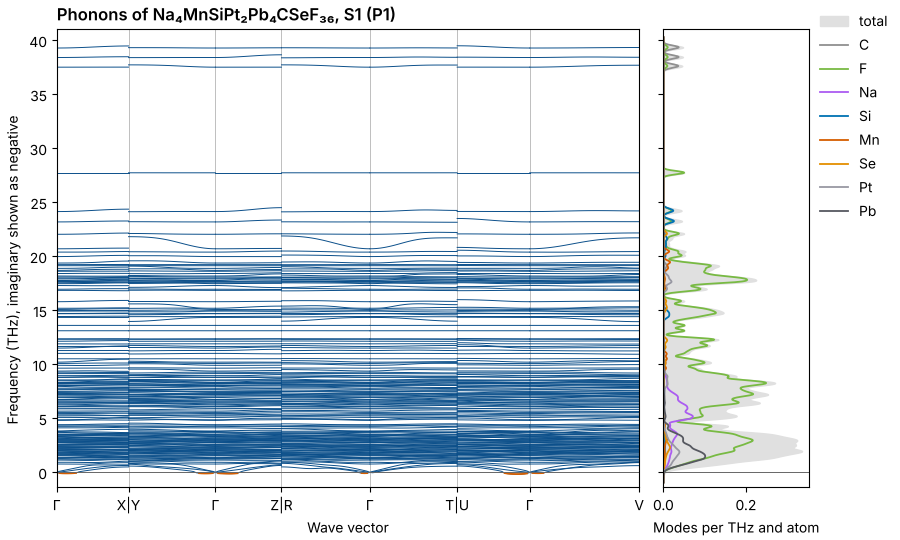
The phonon dispersion of S1, the lowest state, and its density of states by element, from finite displacements in a supercell of 800 atoms in the learned potential, with no splitting of longitudinal and transverse optical modes at Γ. A branch dips to 0.17i THz, but only where it is interpolated: at the wave vectors that the supercell holds, none is imaginary. The search's smaller supercell had given 1.26i THz at q = (0.5, 0, 0.5), which this one doesn't bear out. The top tenth of the frequency range, which ends near 39.5 THz, is 78% C and 22% F by kinetic energy, and the lowest 15% of the modes are 43% F and 32% Pb.

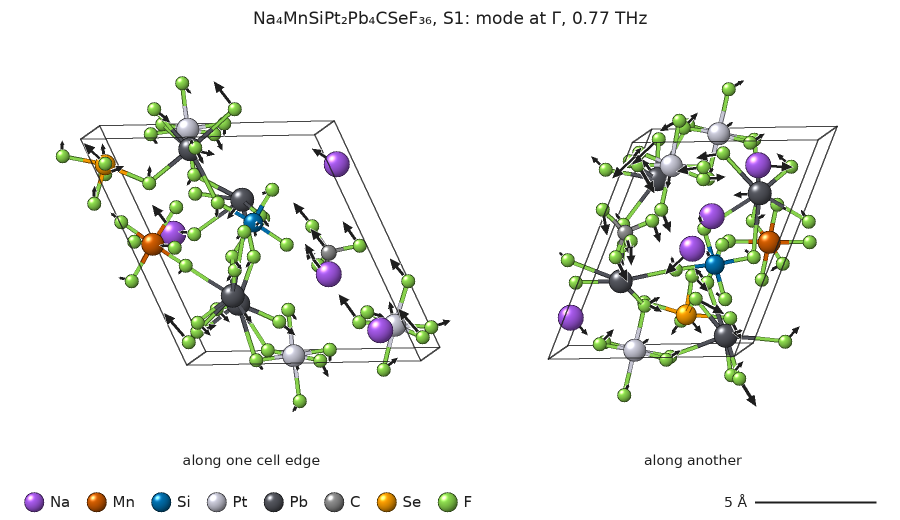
The lowest optical mode at Γ, in S1: 0.77 THz (26 cm⁻¹). By kinetic energy it is 41% F and 37% Pb. The arrows give the atoms' displacements, much enlarged and seen along two edges of the cell. Those under 15% of the largest are left out.

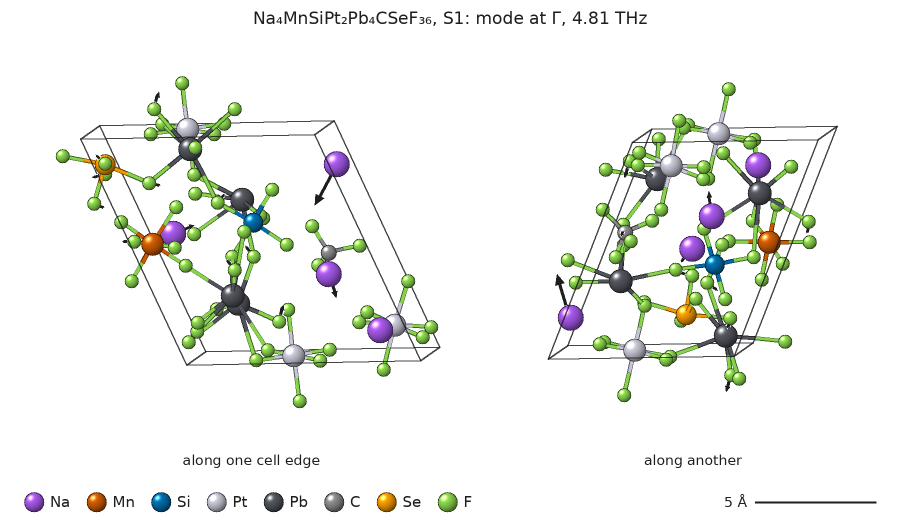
The mode at Γ in which Na carries most of the motion, in S1: 4.81 THz (160 cm⁻¹). By kinetic energy it is 70% Na and 25% F. The arrows give the atoms' displacements, much enlarged and seen along two edges of the cell. Those under 15% of the largest are left out.

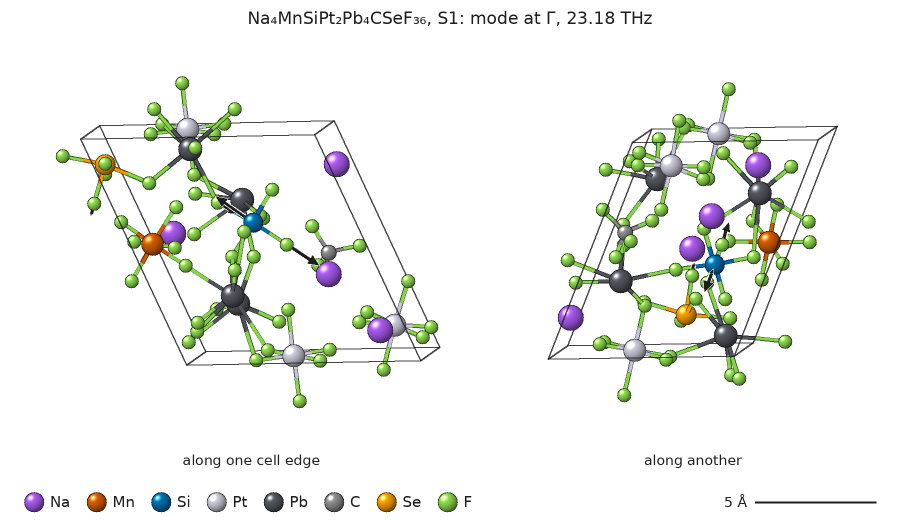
The mode at Γ in which Si carries most of the motion, in S1: 23.18 THz (773 cm⁻¹). By kinetic energy it is 57% Si and 42% F. The arrows give the atoms' displacements, much enlarged and seen along two edges of the cell. Those under 15% of the largest are left out.

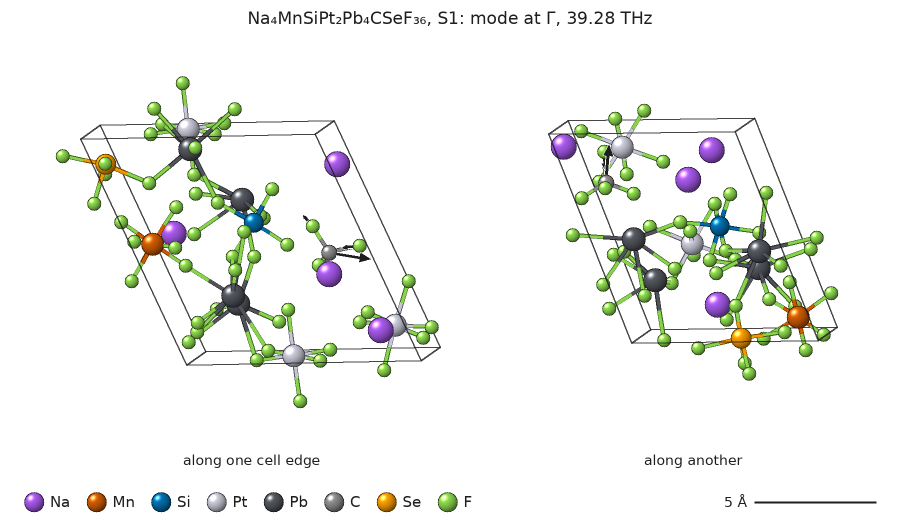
The highest mode at Γ, in S1: 39.28 THz (1310 cm⁻¹). By kinetic energy it is 78% C and 22% F. The arrows give the atoms' displacements, much enlarged and seen along two edges of the cell. Those under 15% of the largest are left out.

## S27, at +2.6 meV/atom

Harmonic phonons, in a supercell of 100 atoms: the mean frequency is 9.18 THz and the highest 39.35 THz.
This small supercell only interpolates most wave vectors, so imaginary modes in it are weak evidence of instability. They came out at q = (0, 0.5, 0), 1.07i THz (its cell is too large to follow); q = (0, 0.5, 0.5), 1.02i THz (its cell is too large to follow); q = (0.5, 0, 0.5), 0.97i THz (its cell is too large to follow); q = (0.5, 0, 0), 0.79i THz (its cell is too large to follow).
On the mesh, 0.7% of the modes came out below 0.3i THz. Imaginary modes count as real in what follows.
The zero-point energy is 57.0 meV/atom. The vibrational free energy is 11.9 meV/atom at 300 K and -248.1 at 900 K, with entropies of 3.31 and 6.30 k per atom.

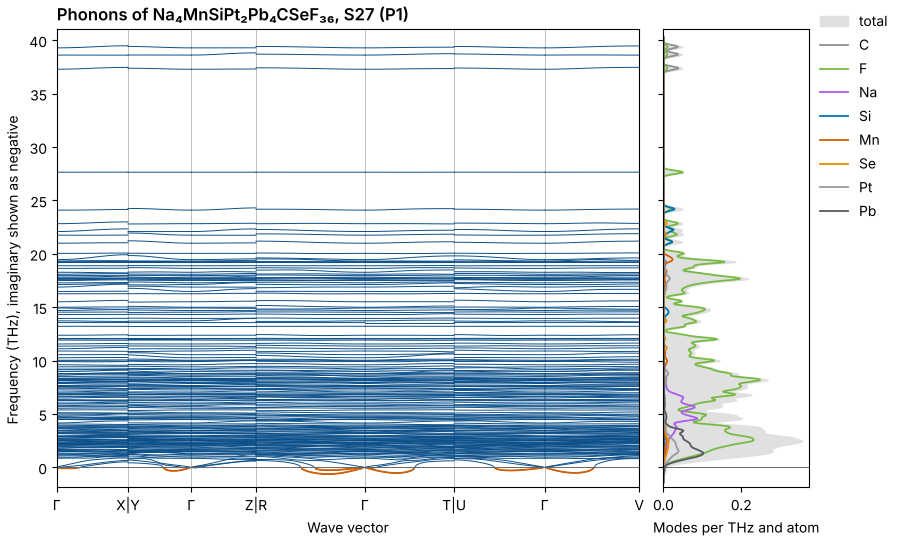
The phonon dispersion of S27, at +2.6 meV/atom, and its density of states by element, from finite displacements in a supercell of 400 atoms in the learned potential, with no splitting of longitudinal and transverse optical modes at Γ. A branch dips to 0.63i THz, but only where it is interpolated: at the wave vectors that the supercell holds, none is imaginary. The search's smaller supercell had given 1.07i THz at q = (0, 0.5, 0), which this one doesn't bear out. The top tenth of the frequency range, which ends near 39.5 THz, is 78% C and 22% F by kinetic energy, and the lowest 15% of the modes are 45% F and 33% Pb.

## S46, at +3.9 meV/atom

Harmonic phonons, in a supercell of 100 atoms: the mean frequency is 9.12 THz and the highest 38.83 THz.
This small supercell only interpolates most wave vectors, so imaginary modes in it are weak evidence of instability. They came out at q = (0, 0.5, 0.5), 1.54i THz (its cell is too large to follow); q = (0.5, 0, 0), 1.37i THz (its cell is too large to follow); q = (0.5, 0, 0.5), 1.34i THz (its cell is too large to follow); q = (0.5, 0.5, 0), 1.19i THz (its cell is too large to follow).
On the mesh, 2.0% of the modes came out below 0.3i THz. Imaginary modes count as real in what follows.
The zero-point energy is 56.8 meV/atom. The vibrational free energy is 11.0 meV/atom at 300 K and -250.8 at 900 K, with entropies of 3.34 and 6.33 k per atom.

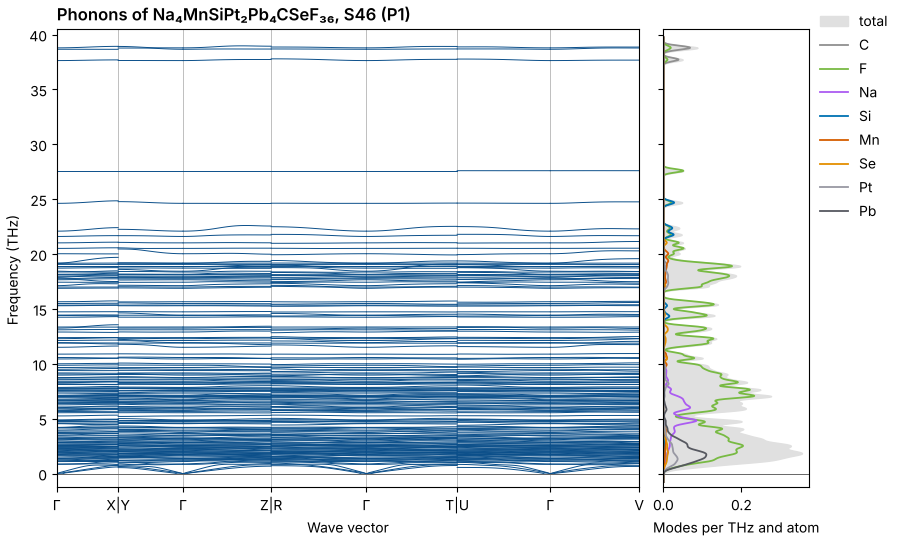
The phonon dispersion of S46, at +3.9 meV/atom, and its density of states by element, from finite displacements in a supercell of 800 atoms in the learned potential, with no splitting of longitudinal and transverse optical modes at Γ. No branch is imaginary by more than 0.1i THz. The search's smaller supercell had given 1.54i THz at q = (0, 0.5, 0.5), which this one doesn't bear out. The top tenth of the frequency range, which ends near 39.0 THz, is 78% C and 22% F by kinetic energy, and the lowest 15% of the modes are 47% F and 32% Pb.
